# Growing a film: the amorphous limit and substrates: Ba12Zr2Ti2Si3Ge3Pb2O36, polymorph F1

The nominal charges in Ba12Zr2Ti2Si3Ge3Pb2O36 are Ba +2, Zr +4, Ti +4, Si +4, Ge +4, Pb +4 and O -2.

Five copies of S1, of 120 atoms each, were melted in the learned potential at 5000 K, which is superheated and no melting point, and held there for 8 ps. Each liquid was relaxed as it stood, and also cooled from 3750 to 1000 K at 85.9 K/ps and then relaxed.

To melt it, the crystal was expanded and heated in steps. The slowest element's mean square displacement in each step, as the median of the five, and then in each held liquid over its second half:
```
1200 K  0.21 Å²
1600 K  0.23 Å²
2000 K  0.37 Å²
2500 K  0.73 Å²
3200 K  0.85 Å²
4000 K  5.34 Å²
5000 K  10.46 Å²
in the liquids: 12.7 17.2 11.5 11.9 15.5 Å²
```

Energies in meV/atom at 0 K. Strongest Bragg peak (S1 has 0.73; above 0.5 not counted as a glass). Share of the nominal anions bonded to another one.
```
melt  quench   E - E(S1)  V/V(S1)  Bragg peak  paired anions
   1  at once     +247.3     1.23        0.14           0.12
   2  at once     +156.6     1.20        0.11           0.08
   3  at once     +205.1     1.17        0.13           0.08
   4  at once     +165.4     1.24        0.16           0.06
   5  at once     +242.7     1.22        0.12           0.14
   1  cooled      +119.2     1.21        0.12           0.06
   2  cooled      +133.8     1.23        0.14           0.08
   3  cooled      +113.0     1.25        0.11           0.06
   4  cooled      +103.8     1.20        0.12           0.08
   5  cooled      +133.4     1.23        0.12           0.08
at once: 5 glasses, lowest +156.6, mean +203.4, standard deviation 42.2
cooled: 5 glasses, lowest +103.8, mean +120.6, standard deviation 13.0
```

The samples are small and were cooled in picoseconds, so a real amorphous film would lie lower, and the limit is an upper bound. The standard deviation is between melts, and leaves out the error of the potential. Only lattices were compared, with nothing calculated of the interface or of reactions at it. Matches in large cells often arise by chance. The glasses have more bonds between anions than the crystal, so they aren't quite the same compound in another arrangement.

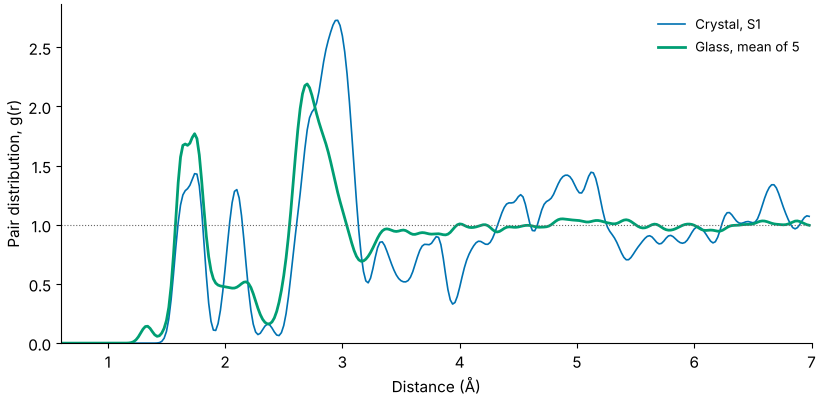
The pair distribution of all atoms in S1 and in the cooled glasses, broadened by 0.05 Å.

Each close polymorph's matches follow. Planes are indexed in the conventional cell on the first line, and a positive strain stretches the film.

```
F1: C2/c, a b c 10.153 17.903 10.023, angles 90.0 108.6 90.0, from DFT, at this ordering's positions with shared sites taken as one
substrate  face        film plane  cells, film:substrate  area (Å²)  film's strains (%)
GaP        (1 1 1)     (0 0 1)                       1:7       89.7  +0.22 -1.56
Si         (1 1 1)     (0 0 1)                       1:7       89.5  +0.13 -1.64
CaF2       (1 1 1)     (0 0 1)                       1:7       88.8  -0.27 -2.03
Cu         (1 1 1)     (0 0 1)                      1:16       87.8  -0.81 -2.56
Au         (1 1 1)     (0 0 1)                      1:12       87.5  -1.01 -2.77
MgO        (1 1 1)     (0 0 1)                      1:12       91.1  +1.00 -0.79
substrates that match: 8 of 29, the first 6 shown
```

```
F3: P1, a b c 10.153 10.357 10.367, angles 67.5 61.1 78.1, from DFT, at this ordering's positions with shared sites taken as one
substrate  face        film plane  cells, film:substrate  area (Å²)  film's strains (%)
GaP        (1 1 1)     (0 1 0)                       1:7       89.7  +0.26 -2.93
MgO        (1 1 1)     (0 1 0)                      1:12       91.1  +1.05 -2.17
LiF        (0 0 1)     (1 0 0)                      1:12       94.9  -2.09 -2.26
LiNbO3     (0 0 0 1)   (0 1 0)                       1:4       90.6  +0.80 -2.41
Au         (1 1 1)     (0 0 1)                      1:14      102.1  +1.65 -2.41
substrates that match: 5 of 29
```

Those substrates' conventional cells, in Å, as relaxed in r²SCAN+rVV10:
```
GaP      F-43m     5.439 5.439 5.439
Si       Fd-3m     5.434 5.434 5.434
CaF2     Fm-3m     5.413 5.413 5.413
Cu       Fm-3m     3.561 3.561 3.561
Au       Fm-3m     4.103 4.103 4.103
MgO      Fm-3m     4.187 4.187 4.187
LiF      Fm-3m     3.977 3.977 3.977
LiNbO3   R3c       5.115 5.115 13.844
```
